# The search for the structures of YMnCNO3

The nominal charges in YMnCNO3 are Y +3, Mn +2, C +4, N -3 and O -2. A search relaxed 39763 starts, in cells of up to 63 atoms, and found 3936 distinct states, numbered from the lowest. These energies come from a learned interatomic potential, not from DFT, and are for static structures at zero pressure. They are in meV per atom above the lowest state. A structure is given by its space group, its conventional cell in Å and degrees, and one atom of each site, with its Wyckoff position and fractional coordinates. Wave vectors and meshes refer to the primitive cell that was calculated, which isn't always the one printed. An atom's neighbours are those within 1.2 times the distance of its nearest, with each distance scaled by the two atoms' covalent radii, and any within the sum of those radii.

## The course of the search

Of the states, 33 lie within 5 meV/atom of the lowest, 133 within 10, 598 within 25, 1353 within 50 and 2467 within 100. After the first search, 3 more lineages each began from starts of their own, and then all were merged. Before the merger the first search ended at +1.7 meV/atom, and the others at +1.7, +7.8 and +1.7. No start reached the lowest state directly: it came from changing or reordering another, so a lower state may well exist. Within 50 meV/atom of it, starts reached 1341 states, 911 of them only once and 96 twice. By the Chao1 estimate about 4273 more in that range were missed.

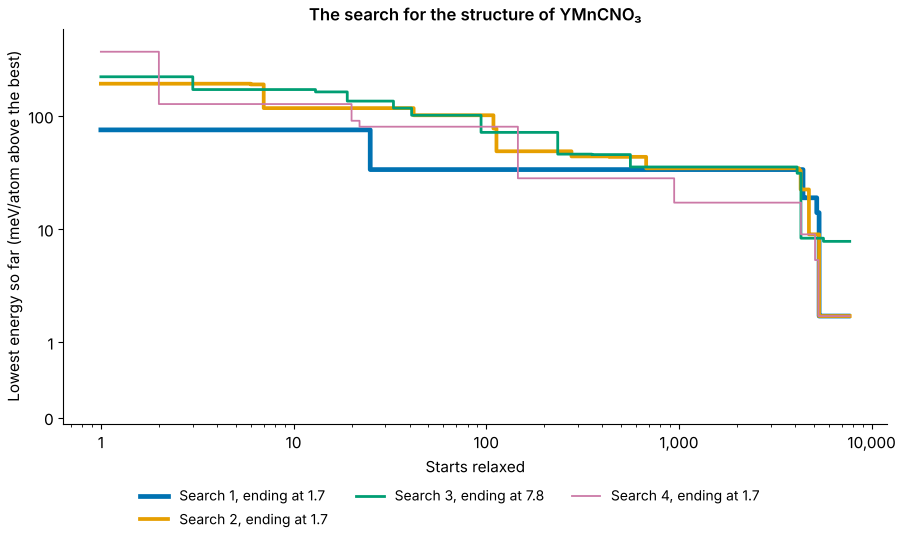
The lowest energy against the number of starts in 4 independent searches, which ended at 1.7, 1.7, 7.8 and 1.7 meV/atom above the lowest state. They were then merged, and 8,910 more starts, not shown, lowered it by 1.7 meV/atom. The energy axis is linear up to 1 meV/atom and logarithmic above.

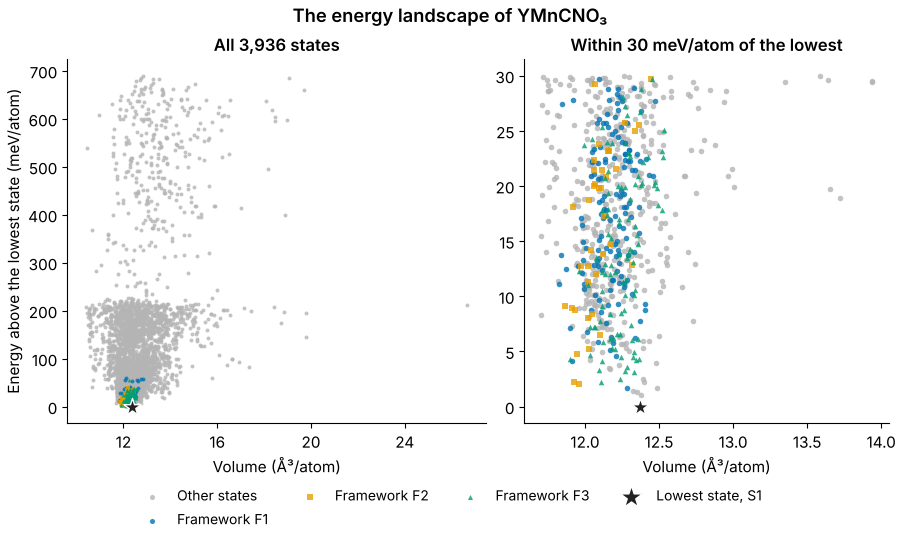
The energy and volume of the 3,936 states that the search relaxed fully, of which 738 lie within 30 meV/atom of the lowest. The lowest, S1, has space group P-1 and 12.37 Å³/atom. Only the lower starts were followed to the end, so high states are under-counted. A framework's colour marks any state that loosely matches its geometry, in a cell of any size.

## The low-lying structures

S1, with 28 atoms in the cell that was calculated:
P-1; a 3.596, b 8.830, c 11.354, α 96.1, β 98.4, γ 101.3
Y 2i 0.653 0.323 0.478
Y 2i 0.373 0.180 0.034
Mn 2i 0.012 0.929 0.737
Mn 2i 0.898 0.580 0.753
C 2i 0.571 0.221 0.755
C 1b 0.000 0.000 0.500
C 1c 0.000 0.500 0.000
N 2i 0.057 0.125 0.461
N 2i 0.006 0.611 0.943
O 2i 0.699 0.326 0.691
O 2i 0.505 0.263 0.251
O 2i 0.181 0.434 0.425
O 2i 0.577 0.077 0.721
O 2i 0.431 0.258 0.848
O 2i 0.831 0.058 0.083
Y has 7 N/O at 2.16–2.57 Å; Mn has 5 N/O at 1.99–2.33 Å; C has 2 or 3 N/O at 1.22–1.30 Å.
Volume 12.37 Å³/atom. Energy 0.0 meV/atom.
By those neighbours, the Y polyhedra share corners and edges with one another and form sheets; the Mn polyhedra share corners with one another and form chains; no two C share an anion. All the bonds between cations and anions together form a three-dimensional network.

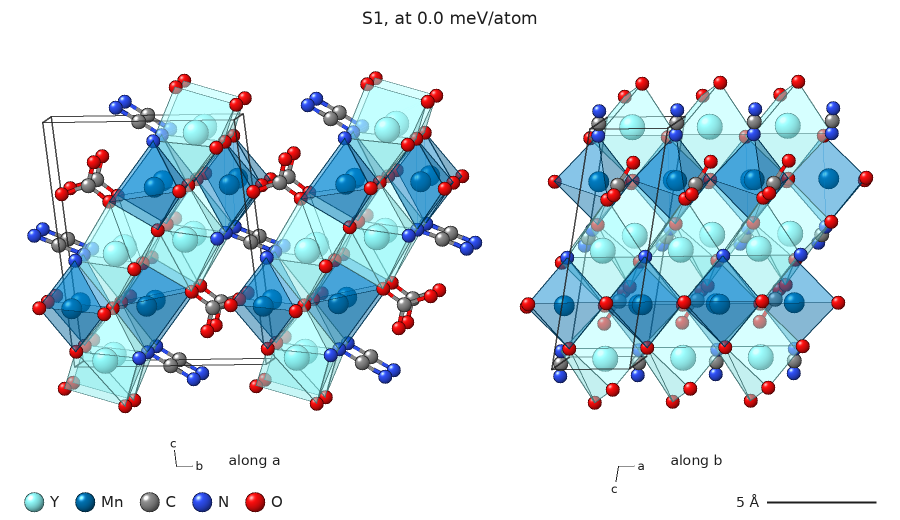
S1, at 0.0 meV/atom, seen along a (left) and along b (right), with its conventional cell outlined. Polyhedra are drawn round Y and Mn.

S2, with 56 atoms in the cell that was calculated:
P-1; a 7.200, b 8.332, c 13.425, α 105.6, β 91.5, γ 115.1
Y 2i 0.395 0.786 0.649
Y 2i 0.596 0.694 0.857
Y 2i 0.905 0.305 0.144
Y 2i 0.896 0.790 0.649
Mn 2i 0.478 0.390 0.581
Mn 2i 0.561 0.085 0.916
Mn 2i 0.036 0.607 0.421
Mn 2i 0.099 0.096 0.908
C 2i 0.716 0.261 0.739
C 2i 0.250 0.000 0.500
C 2i 0.241 0.496 0.999
C 2i 0.222 0.264 0.736
N 2i 0.185 0.881 0.544
N 2i 0.316 0.120 0.455
N 2i 0.174 0.350 0.021
N 2i 0.310 0.641 0.977
O 2i 0.593 0.109 0.757
O 2i 0.246 0.505 0.499
O 2i 0.411 0.820 0.821
O 2i 0.677 0.286 0.651
O 2i 0.076 0.652 0.683
O 2i 0.876 0.381 0.806
O 2i 0.722 0.986 0.009
O 2i 0.087 0.167 0.174
O 2i 0.098 0.109 0.751
O 2i 0.186 0.296 0.651
O 2i 0.581 0.649 0.681
O 2i 0.380 0.380 0.806
Y has 6 or 7 N/O at 2.13–2.55 Å (uncounted ones from 2.61); Mn has 4 to 6 N/O at 1.98–2.37 Å; C has 2 or 3 N/O at 1.22–1.30 Å.
Volume 12.38 Å³/atom. Energy +1.0 meV/atom.
By those neighbours, the Y polyhedra share corners and edges with one another and form sheets; the Mn polyhedra share corners and edges with one another and form isolated groups and chains; no two C share an anion. All the bonds between cations and anions together form a three-dimensional network.

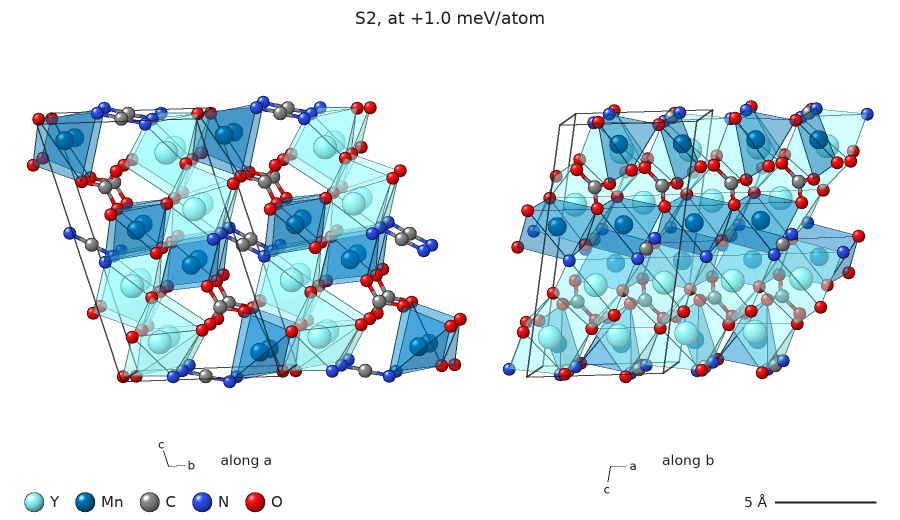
S2, at +1.0 meV/atom, seen along a (left) and along b (right), with its conventional cell outlined. Polyhedra are drawn round Y and Mn.

S3, with 28 atoms in the cell that was calculated:
P1; a 3.589, b 7.558, c 13.204, α 74.9, β 90.0, γ 90.0
Y 0.727 0.210 0.688
Y 0.254 0.907 0.896
Y 0.254 0.236 0.183
Y 0.727 0.933 0.391
Mn 0.182 0.880 0.621
Mn 0.722 0.244 0.953
Mn 0.722 0.899 0.125
Mn 0.184 0.262 0.458
C 0.574 0.594 0.778
C 0.219 0.571 0.539
C 0.575 0.549 0.301
C 0.773 0.571 0.039
N 0.219 0.407 0.584
N 0.218 0.736 0.494
N 0.773 0.404 0.060
N 0.773 0.739 0.018
O 0.671 0.424 0.795
O 0.746 0.072 0.539
O 0.749 0.072 0.863
O 0.668 0.708 0.691
O 0.231 0.038 0.721
O 0.380 0.645 0.846
O 0.381 0.498 0.233
O 0.258 0.071 0.039
O 0.231 0.105 0.357
O 0.671 0.719 0.283
O 0.750 0.071 0.216
O 0.669 0.435 0.388
Y has 7 N/O at 2.15–2.58 Å; Mn has 4 or 5 N/O at 1.99–2.31 Å; C has 2 or 3 N/O at 1.22–1.29 Å.
Volume 12.35 Å³/atom. Energy +1.4 meV/atom.
By those neighbours, the Y polyhedra share corners and edges with one another and form sheets; the Mn polyhedra share corners with one another and form isolated groups and chains; no two C share an anion. All the bonds between cations and anions together form a three-dimensional network.

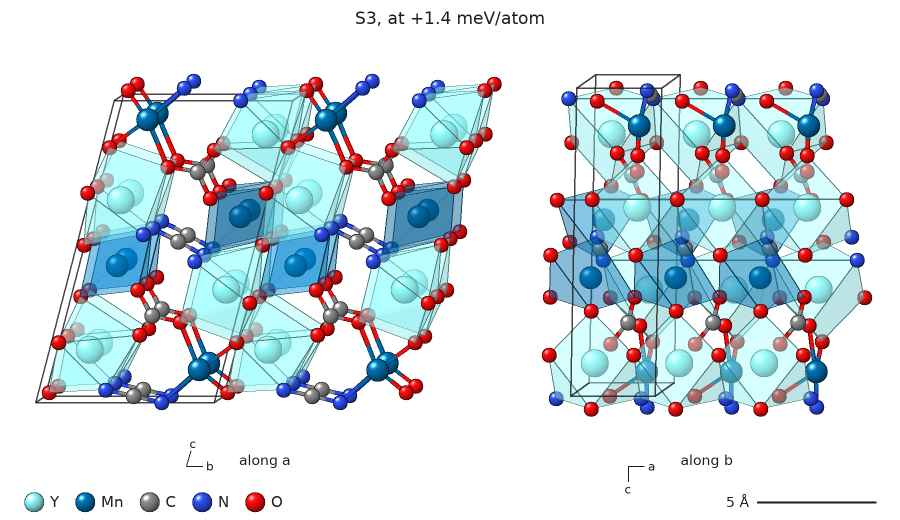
S3, at +1.4 meV/atom, seen along a (left) and along b (right), with its conventional cell outlined. Polyhedra are drawn round Y and Mn where four to nine neighbours enclose it.

S4, with 28 atoms in the cell that was calculated:
P1; a 3.579, b 7.552, c 13.232, α 105.2, β 91.1, γ 90.4
Y 0.440 0.210 0.313
Y 0.946 0.906 0.106
Y 0.935 0.236 0.818
Y 0.441 0.932 0.611
Mn 0.894 0.882 0.381
Mn 0.400 0.244 0.048
Mn 0.481 0.898 0.876
Mn 0.981 0.259 0.541
C 0.270 0.594 0.224
C 0.940 0.571 0.462
C 0.609 0.548 0.700
C 0.440 0.571 0.962
N 0.952 0.407 0.417
N 0.929 0.735 0.507
N 0.434 0.404 0.940
N 0.446 0.738 0.983
O 0.366 0.424 0.206
O 0.442 0.071 0.462
O 0.446 0.072 0.139
O 0.371 0.707 0.310
O 0.936 0.038 0.280
O 0.071 0.644 0.155
O 0.809 0.498 0.768
O 0.940 0.071 0.962
O 0.944 0.104 0.644
O 0.514 0.718 0.718
O 0.435 0.070 0.785
O 0.508 0.434 0.613
Y has 7 N/O at 2.15–2.55 Å; Mn has 4 or 5 N/O at 1.99–2.33 Å; C has 2 or 3 N/O at 1.22–1.29 Å.
Volume 12.32 Å³/atom. Energy +1.4 meV/atom.
By those neighbours, the Y polyhedra share corners and edges with one another and form sheets; the Mn polyhedra share corners with one another and form isolated groups and chains; no two C share an anion. All the bonds between cations and anions together form a three-dimensional network.

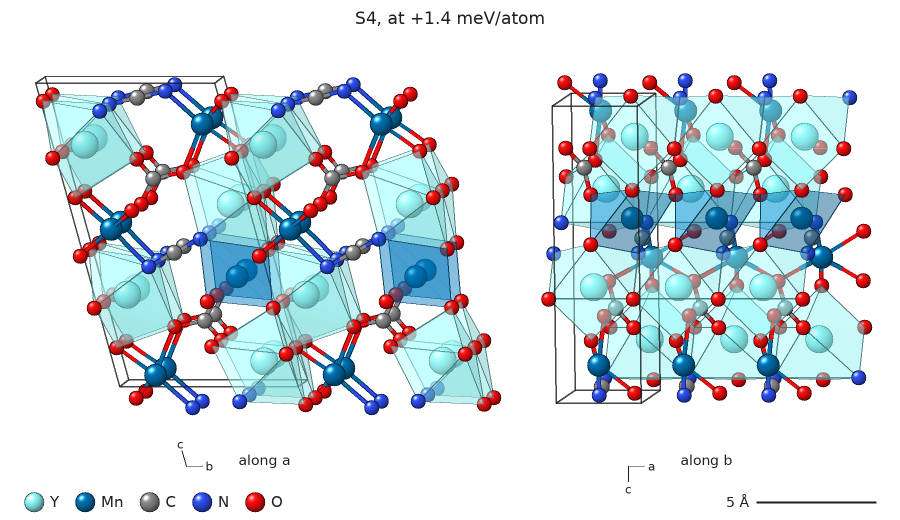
S4, at +1.4 meV/atom, seen along a (left) and along b (right), with its conventional cell outlined. Polyhedra are drawn round Y and Mn where four to nine neighbours enclose it.

S5, with 56 atoms in the cell that was calculated:
P-1; a 7.255, b 8.307, c 13.547, α 106.2, β 91.2, γ 115.3
Y 2i 0.405 0.553 0.399
Y 2i 0.603 0.959 0.105
Y 2i 0.894 0.537 0.395
Y 2i 0.905 0.054 0.899
Mn 2i 0.448 0.160 0.313
Mn 2i 0.503 0.360 0.148
Mn 2i 0.044 0.335 0.188
Mn 2i 0.039 0.861 0.651
C 2i 0.737 0.513 0.983
C 2i 0.248 0.748 0.250
C 2i 0.249 0.256 0.752
C 2i 0.228 0.014 0.480
N 2i 0.177 0.625 0.291
N 2i 0.319 0.871 0.209
N 2i 0.186 0.118 0.782
N 2i 0.313 0.395 0.723
O 2i 0.600 0.362 0.997
O 2i 0.252 0.251 0.247
O 2i 0.423 0.595 0.571
O 2i 0.708 0.546 0.898
O 2i 0.092 0.416 0.430
O 2i 0.894 0.625 0.052
O 2i 0.758 0.236 0.258
O 2i 0.081 0.909 0.930
O 2i 0.100 0.860 0.494
O 2i 0.194 0.045 0.395
O 2i 0.586 0.914 0.927
O 2i 0.383 0.131 0.550
Y has 7 N/O at 2.16–2.62 Å; Mn has 5 N/O at 2.00–2.42 Å; C has 2 or 3 N/O at 1.23–1.29 Å.
Volume 12.48 Å³/atom. Energy +1.6 meV/atom.
By those neighbours, the Y polyhedra share corners and edges with one another and form sheets; the Mn polyhedra share corners and edges with one another and form chains; no two C share an anion. All the bonds between cations and anions together form a three-dimensional network.

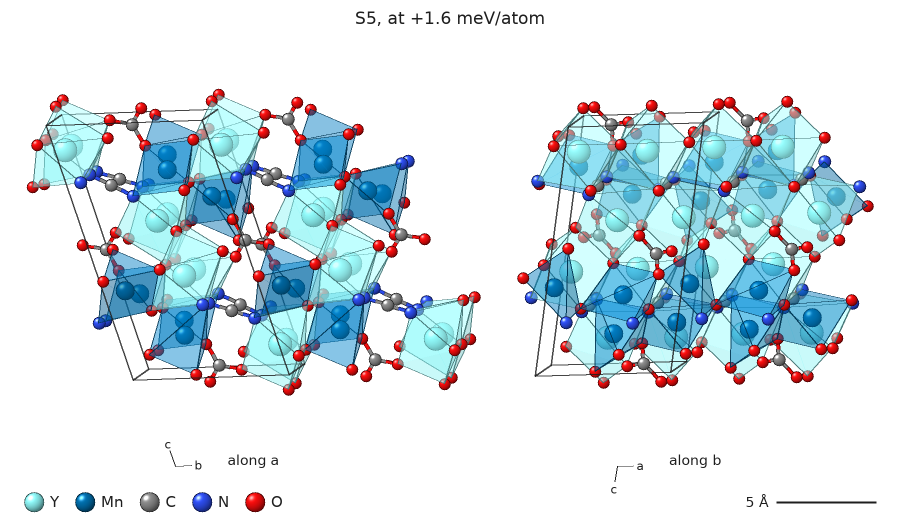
S5, at +1.6 meV/atom, seen along a (left) and along b (right), with its conventional cell outlined. Polyhedra are drawn round Y and Mn.

S6, with 14 atoms in the cell that was calculated:
P1; a 3.520, b 7.030, c 7.783, α 68.0, β 78.6, γ 75.7
Y 0.562 0.918 0.203
Y 0.293 0.788 0.855
Mn 0.699 0.268 0.791
Mn 0.894 0.393 0.107
C 0.820 0.074 0.499
C 0.224 0.606 0.513
N 0.889 0.113 0.330
N 0.758 0.025 0.669
O 0.128 0.671 0.346
O 0.176 0.426 0.628
O 0.392 0.724 0.556
O 0.091 0.042 0.995
O 0.753 0.711 0.036
O 0.439 0.426 0.966
Y has 7 or 8 N/O at 2.19–2.64 Å; Mn has 4 or 5 N/O at 2.02–2.25 Å; C has 2 or 3 N/O at 1.22–1.29 Å.
Volume 12.28 Å³/atom. Energy +1.7 meV/atom.
By those neighbours, the Y polyhedra share corners, edges and faces with one another and form sheets; the Mn polyhedra share corners with one another and form chains; no two C share an anion. All the bonds between cations and anions together form a three-dimensional network.

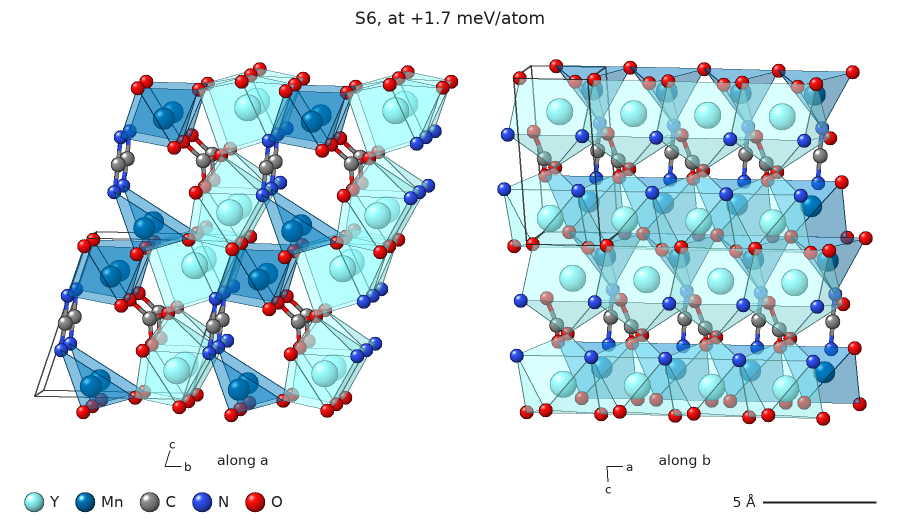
S6, at +1.7 meV/atom, seen along a (left) and along b (right), with its conventional cell outlined. Polyhedra are drawn round Y and Mn.

S7, with 42 atoms in the cell that was calculated:
P1; a 7.553, b 8.446, c 8.590, α 74.2, β 85.5, γ 72.3
Y 0.743 0.355 0.299
Y 0.048 0.846 0.929
Y 0.742 0.985 0.602
Y 0.694 0.872 0.216
Y 0.100 0.181 0.587
Y 0.712 0.231 0.889
Mn 0.078 0.491 0.229
Mn 0.119 0.333 0.902
Mn 0.076 0.676 0.562
Mn 0.077 0.047 0.224
Mn 0.779 0.610 0.915
Mn 0.727 0.566 0.563
C 0.372 0.695 0.327
C 0.413 0.155 0.302
C 0.408 0.360 0.620
C 0.401 0.844 0.670
C 0.402 0.024 0.917
C 0.417 0.474 0.014
N 0.543 0.639 0.326
N 0.202 0.753 0.326
N 0.577 0.312 0.600
N 0.239 0.403 0.645
N 0.570 0.993 0.926
N 0.231 0.057 0.908
O 0.285 0.595 0.046
O 0.879 0.024 0.084
O 0.925 0.426 0.434
O 0.935 0.101 0.429
O 0.588 0.143 0.307
O 0.292 0.274 0.349
O 0.372 0.042 0.252
O 0.806 0.787 0.459
O 0.901 0.078 0.749
O 0.929 0.748 0.761
O 0.538 0.710 0.724
O 0.427 0.991 0.604
O 0.233 0.838 0.681
O 0.863 0.418 0.784
O 0.877 0.688 0.095
O 0.981 0.331 0.120
O 0.389 0.359 0.957
O 0.589 0.457 0.044
Y has 6 or 7 N/O at 2.15–2.66 Å (uncounted ones from 2.67); Mn has 5 N/O at 2.03–2.50 Å; C has 2 or 3 N/O at 1.22–1.30 Å.
Volume 11.96 Å³/atom. Energy +2.1 meV/atom.
By those neighbours, the Y polyhedra share corners and edges with one another and form a three-dimensional network; the Mn polyhedra share corners and edges with one another and form sheets; no two C share an anion. All the bonds between cations and anions together form a three-dimensional network.

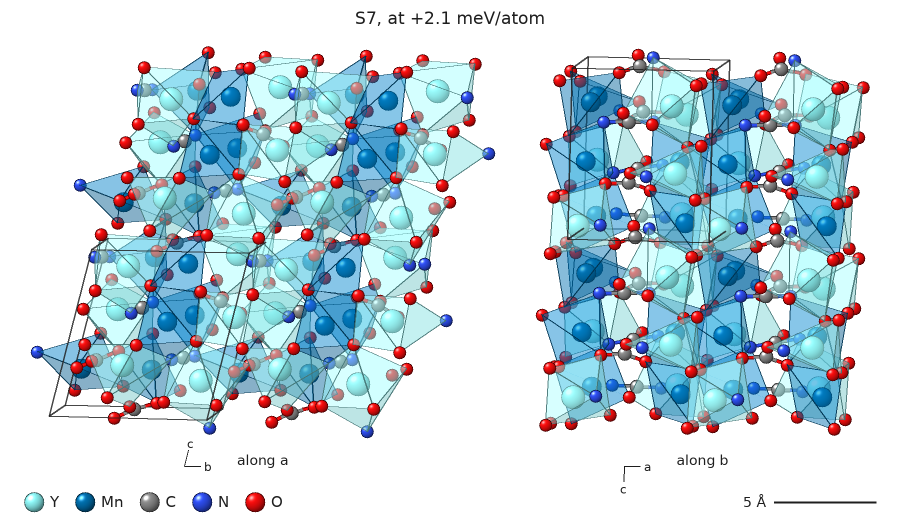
S7, at +2.1 meV/atom, seen along a (left) and along b (right), with its conventional cell outlined. Polyhedra are drawn round Y and Mn.

S8, with 28 atoms in the cell that was calculated:
Pc; a 7.550, b 3.632, c 13.102, α 90.0, β 104.9, γ 90.0
Y 2a 0.231 0.734 0.317
Y 2a 0.931 0.259 0.110
Mn 2a 0.907 0.270 0.383
Mn 2a 0.277 0.868 0.054
C 2a 0.552 0.444 0.203
C 2a 0.577 0.227 0.464
N 2a 0.410 0.208 0.430
N 2a 0.744 0.245 0.499
O 2a 0.504 0.654 0.269
O 2a 0.055 0.766 0.454
O 2a 0.102 0.756 0.140
O 2a 0.720 0.333 0.221
O 2a 0.070 0.240 0.282
O 2a 0.435 0.348 0.117
Y has 7 N/O at 2.15–2.57 Å; Mn has 5 N/O at 1.99–2.27 Å; C has 2 or 3 N/O at 1.22–1.29 Å.
Volume 12.40 Å³/atom. Energy +2.2 meV/atom.
By those neighbours, the Y polyhedra share corners and edges with one another and form sheets; the Mn polyhedra share corners with one another and form chains; no two C share an anion. All the bonds between cations and anions together form a three-dimensional network.

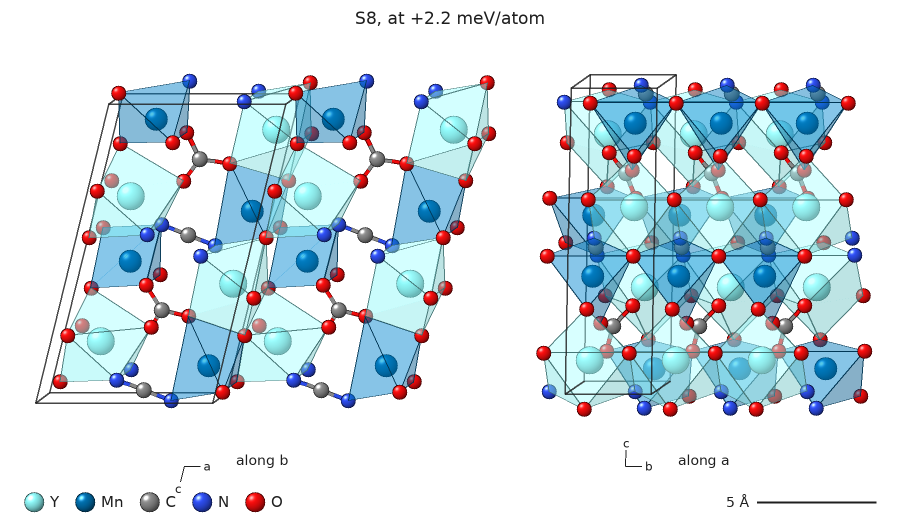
S8, at +2.2 meV/atom, seen along b (left) and along a (right), with its conventional cell outlined. Polyhedra are drawn round Y and Mn.

S9, with 28 atoms in the cell that was calculated:
P1; a 3.486, b 8.890, c 11.271, α 83.1, β 82.0, γ 80.0
Y 0.421 0.403 0.830
Y 0.565 0.549 0.359
Y 0.942 0.901 0.301
Y 0.087 0.053 0.849
Mn 0.575 0.828 0.061
Mn 0.723 0.180 0.091
Mn 0.088 0.306 0.574
Mn 0.909 0.636 0.595
C 0.840 0.492 0.071
C 0.751 0.732 0.821
C 0.300 0.940 0.562
C 0.188 0.244 0.306
N 0.839 0.604 0.786
N 0.662 0.860 0.857
N 0.231 0.150 0.231
N 0.144 0.338 0.379
O 0.868 0.391 0.992
O 0.511 0.463 0.574
O 0.010 0.290 0.756
O 0.988 0.612 0.039
O 0.502 0.164 0.926
O 0.668 0.456 0.175
O 0.365 0.967 0.446
O 0.005 0.958 0.073
O 0.985 0.673 0.415
O 0.201 0.054 0.627
O 0.515 0.779 0.244
O 0.331 0.803 0.613
Y has 7 N/O at 2.15–2.59 Å; Mn has 5 or 6 N/O at 2.00–2.49 Å; C has 2 or 3 N/O at 1.22–1.32 Å.
Volume 12.11 Å³/atom. Energy +2.2 meV/atom.
By those neighbours, the Y polyhedra share corners, edges and faces with one another and form chains; the Mn polyhedra share corners and edges with one another and form chains; no two C share an anion. All the bonds between cations and anions together form a three-dimensional network.

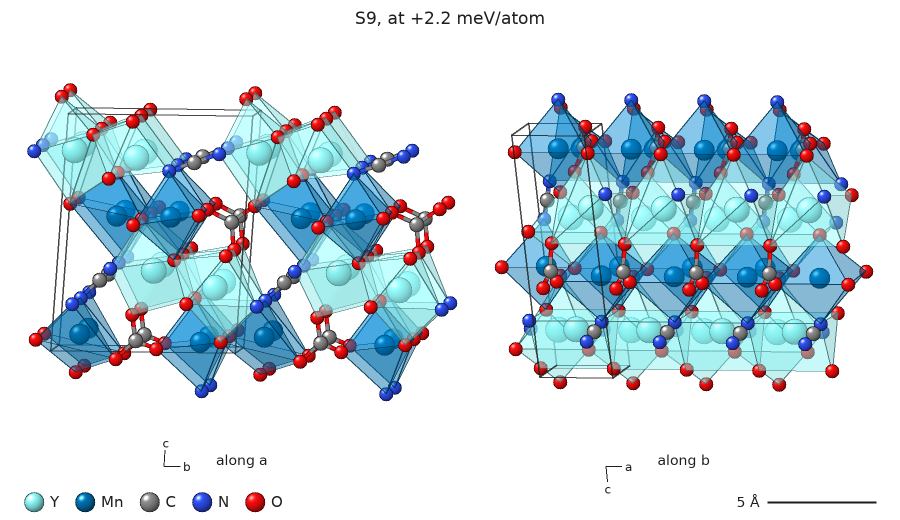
S9, at +2.2 meV/atom, seen along a (left) and along b (right), with its conventional cell outlined. Polyhedra are drawn round Y and Mn.

S10, with 42 atoms in the cell that was calculated:
P1; a 7.544, b 8.358, c 8.622, α 74.6, β 85.3, γ 72.9
Y 0.753 0.360 0.290
Y 0.047 0.849 0.925
Y 0.743 0.991 0.597
Y 0.692 0.871 0.216
Y 0.102 0.184 0.581
Y 0.713 0.233 0.890
Mn 0.085 0.503 0.231
Mn 0.118 0.335 0.903
Mn 0.062 0.666 0.559
Mn 0.082 0.045 0.221
Mn 0.766 0.627 0.908
Mn 0.717 0.563 0.565
C 0.367 0.685 0.325
C 0.415 0.158 0.303
C 0.408 0.362 0.625
C 0.399 0.851 0.669
C 0.403 0.019 0.924
C 0.417 0.476 0.012
N 0.538 0.638 0.324
N 0.196 0.735 0.325
N 0.578 0.320 0.606
N 0.240 0.401 0.649
N 0.572 0.988 0.928
N 0.233 0.053 0.919
O 0.285 0.600 0.037
O 0.879 0.025 0.083
O 0.927 0.433 0.434
O 0.937 0.104 0.425
O 0.590 0.148 0.305
O 0.295 0.279 0.348
O 0.374 0.039 0.258
O 0.797 0.788 0.459
O 0.903 0.084 0.747
O 0.927 0.754 0.754
O 0.534 0.717 0.724
O 0.429 0.000 0.605
O 0.232 0.847 0.678
O 0.860 0.425 0.786
O 0.875 0.686 0.094
O 0.992 0.329 0.123
O 0.392 0.356 0.959
O 0.589 0.461 0.042
Y has 6 or 7 N/O at 2.15–2.68 Å (uncounted ones from 2.62); Mn has 4 to 6 N/O at 2.03–2.49 Å; C has 2 or 3 N/O at 1.22–1.31 Å.
Volume 11.92 Å³/atom. Energy +2.2 meV/atom.
By those neighbours, the Y polyhedra share corners and edges with one another and form a three-dimensional network; the Mn polyhedra share corners and edges with one another and form sheets; no two C share an anion. All the bonds between cations and anions together form a three-dimensional network.

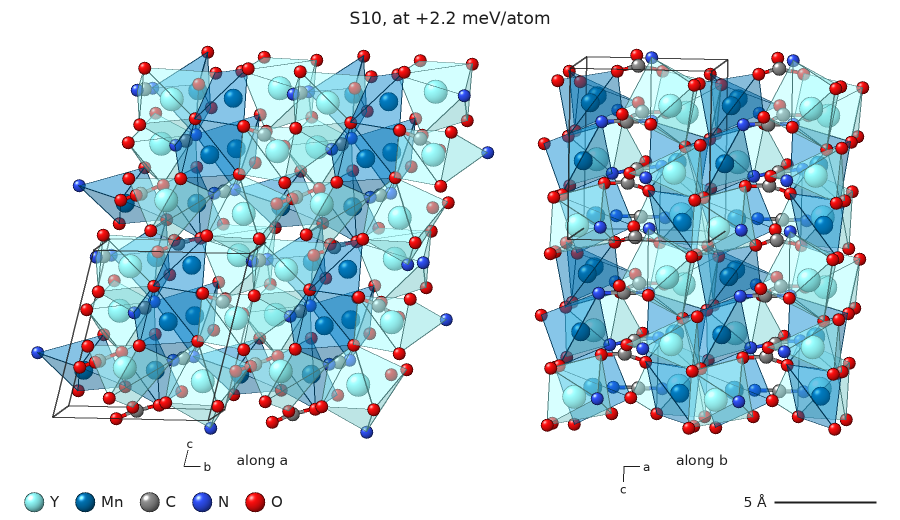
S10, at +2.2 meV/atom, seen along a (left) and along b (right), with its conventional cell outlined. Polyhedra are drawn round Y and Mn.

S11, with 56 atoms in the cell that was calculated:
P1; a 3.611, b 13.168, c 15.100, α 104.8, β 90.0, γ 90.1
Y 0.744 0.316 0.105
Y 0.266 0.111 0.454
Y 0.276 0.816 0.113
Y 0.752 0.610 0.463
Y 0.749 0.311 0.612
Y 0.278 0.105 0.960
Y 0.274 0.818 0.615
Y 0.746 0.611 0.964
Mn 0.283 0.383 0.450
Mn 0.876 0.052 0.133
Mn 0.754 0.881 0.449
Mn 0.140 0.553 0.137
Mn 0.254 0.389 0.949
Mn 0.702 0.048 0.623
Mn 0.745 0.879 0.950
Mn 0.157 0.548 0.635
C 0.458 0.203 0.269
C 0.237 0.461 0.284
C 0.564 0.704 0.275
C 0.786 0.960 0.283
C 0.555 0.222 0.798
C 0.235 0.465 0.786
C 0.583 0.701 0.772
C 0.791 0.965 0.785
N 0.219 0.426 0.201
N 0.255 0.498 0.367
N 0.800 0.928 0.200
N 0.770 0.994 0.367
N 0.231 0.421 0.704
N 0.239 0.510 0.868
N 0.794 0.941 0.701
N 0.788 0.988 0.869
O 0.665 0.266 0.242
O 0.769 0.460 0.031
O 0.772 0.139 0.046
O 0.353 0.223 0.354
O 0.251 0.279 0.021
O 0.359 0.115 0.214
O 0.357 0.770 0.251
O 0.251 0.953 0.026
O 0.250 0.642 0.051
O 0.675 0.722 0.359
O 0.769 0.781 0.032
O 0.657 0.617 0.218
O 0.639 0.202 0.711
O 0.778 0.455 0.526
O 0.766 0.138 0.537
O 0.661 0.310 0.851
O 0.253 0.282 0.530
O 0.368 0.155 0.826
O 0.382 0.768 0.746
O 0.278 0.959 0.530
O 0.255 0.641 0.549
O 0.691 0.719 0.856
O 0.772 0.784 0.533
O 0.671 0.613 0.714
Y has 7 N/O at 2.14–2.59 Å; Mn has 4 or 5 N/O at 1.99–2.34 Å; C has 2 or 3 N/O at 1.22–1.31 Å.
Volume 12.39 Å³/atom. Energy +2.5 meV/atom.
By those neighbours, the Y polyhedra share corners and edges with one another and form sheets; the Mn polyhedra share corners with one another and form chains; no two C share an anion. All the bonds between cations and anions together form a three-dimensional network.

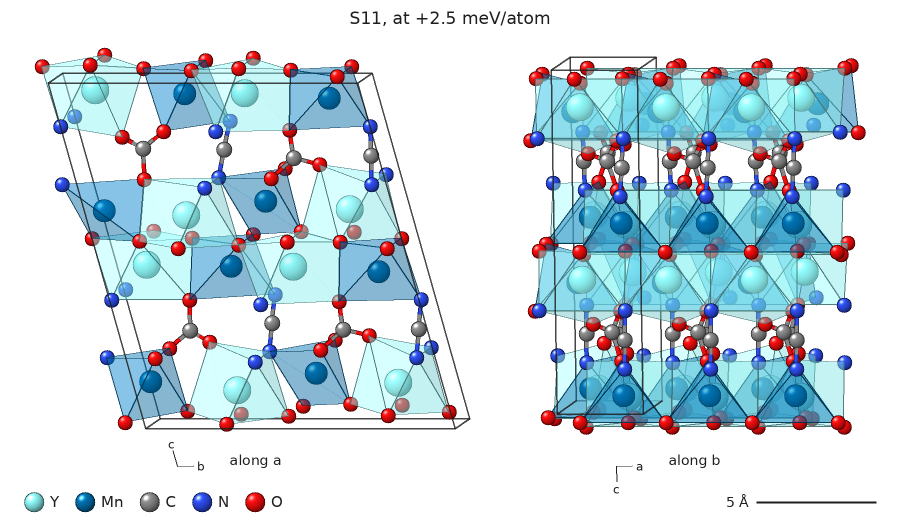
S11, at +2.5 meV/atom, seen along a (left) and along b (right), with its conventional cell outlined. Polyhedra are drawn round Y and Mn.

S12, with 28 atoms in the cell that was calculated:
P1; a 3.547, b 8.834, c 11.358, α 94.6, β 98.8, γ 101.3
Y 0.174 0.585 0.823
Y 0.877 0.452 0.359
Y 0.145 0.095 0.292
Y 0.842 0.938 0.846
Mn 0.561 0.166 0.058
Mn 0.149 0.815 0.082
Mn 0.597 0.683 0.575
Mn 0.506 0.340 0.588
C 0.664 0.511 0.070
C 0.511 0.258 0.818
C 0.924 0.042 0.567
C 0.491 0.769 0.320
N 0.572 0.383 0.780
N 0.451 0.131 0.857
N 0.494 0.875 0.255
N 0.487 0.663 0.382
O 0.754 0.608 0.991
O 0.010 0.531 0.573
O 0.686 0.698 0.756
O 0.398 0.390 0.034
O 0.324 0.828 0.920
O 0.848 0.549 0.176
O 0.044 0.005 0.471
O 0.010 0.032 0.070
O 0.340 0.327 0.409
O 0.805 0.936 0.633
O 0.690 0.218 0.241
O 0.929 0.185 0.602
Y has 6 or 7 N/O at 2.15–2.56 Å (uncounted ones from 2.61); Mn has 4 or 5 N/O at 2.01–2.27 Å; C has 2 or 3 N/O at 1.22–1.32 Å.
Volume 12.23 Å³/atom. Energy +2.5 meV/atom.
By those neighbours, the Y polyhedra share corners and edges with one another and form chains; the Mn polyhedra share corners with one another and form chains; no two C share an anion. All the bonds between cations and anions together form a three-dimensional network.

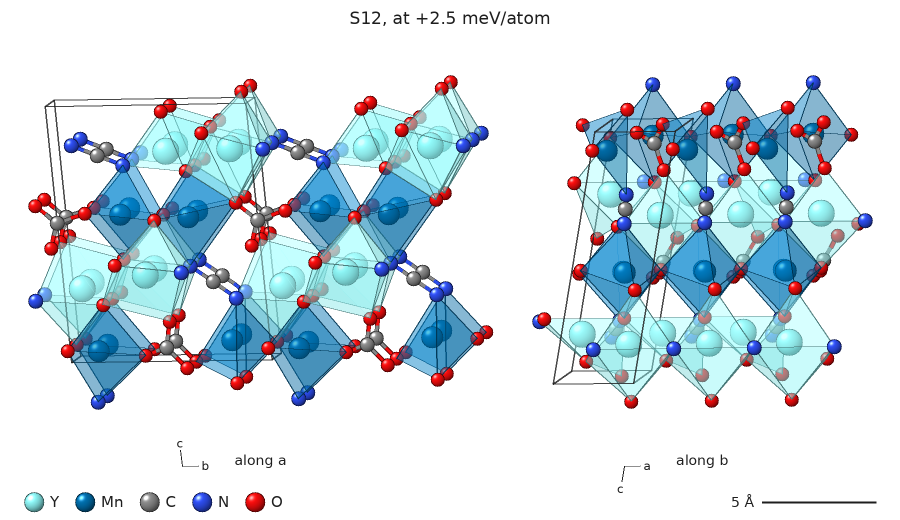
S12, at +2.5 meV/atom, seen along a (left) and along b (right), with its conventional cell outlined. Polyhedra are drawn round Y and Mn.

S13, with 56 atoms in the cell that was calculated:
P1; a 3.542, b 11.434, c 17.371, α 83.0, β 89.5, γ 81.6
Y 0.484 0.522 0.160
Y 0.267 0.968 0.091
Y 0.212 0.036 0.413
Y 0.001 0.487 0.337
Y 0.978 0.517 0.660
Y 0.754 0.977 0.592
Y 0.701 0.031 0.912
Y 0.490 0.477 0.838
Mn 0.612 0.272 0.454
Mn 0.585 0.249 0.288
Mn 0.882 0.757 0.210
Mn 0.924 0.737 0.038
Mn 0.036 0.263 0.963
Mn 0.113 0.243 0.792
Mn 0.378 0.748 0.710
Mn 0.420 0.741 0.539
C 0.451 0.246 0.110
C 0.986 0.500 0.999
C 0.020 0.760 0.390
C 0.737 0.003 0.252
C 0.122 0.244 0.602
C 0.492 0.505 0.498
C 0.520 0.752 0.891
C 0.219 0.992 0.755
N 0.984 0.539 0.062
N 0.507 0.469 0.434
N 0.687 0.061 0.307
N 0.787 0.945 0.197
N 0.476 0.541 0.561
N 0.989 0.460 0.937
N 0.180 0.056 0.808
N 0.257 0.930 0.703
O 0.525 0.311 0.162
O 0.367 0.751 0.131
O 0.954 0.579 0.216
O 0.524 0.281 0.038
O 0.530 0.427 0.281
O 0.301 0.153 0.129
O 0.170 0.854 0.373
O 0.104 0.256 0.369
O 0.787 0.916 0.030
O 0.955 0.696 0.336
O 0.691 0.092 0.474
O 0.941 0.723 0.461
O 0.095 0.304 0.661
O 0.860 0.747 0.630
O 0.447 0.571 0.717
O 0.091 0.300 0.533
O 0.018 0.420 0.781
O 0.180 0.130 0.614
O 0.670 0.846 0.873
O 0.608 0.250 0.869
O 0.284 0.920 0.531
O 0.457 0.687 0.838
O 0.180 0.084 0.973
O 0.439 0.718 0.962
Y has 6 to 8 N/O at 2.15–2.65 Å (uncounted ones from 2.58); Mn has 5 or 6 N/O at 1.99–2.39 Å; C has 2 or 3 N/O at 1.22–1.30 Å.
Volume 12.33 Å³/atom. Energy +3.1 meV/atom.
By those neighbours, the Y polyhedra share corners, edges and faces with one another and form chains; the Mn polyhedra share corners and edges with one another and form chains; no two C share an anion. All the bonds between cations and anions together form a three-dimensional network.

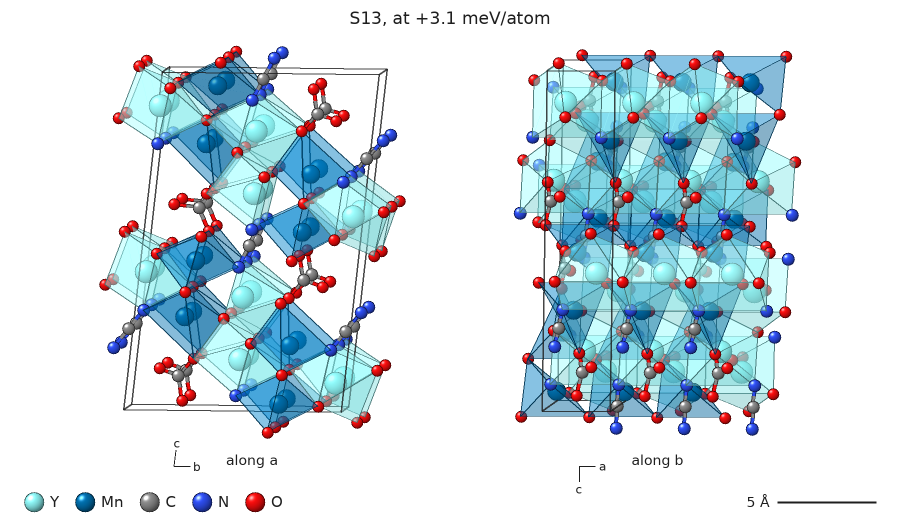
S13, at +3.1 meV/atom, seen along a (left) and along b (right), with its conventional cell outlined. Polyhedra are drawn round Y and Mn.

S14, with 28 atoms in the cell that was calculated:
P1; a 3.581, b 7.487, c 13.261, α 75.1, β 89.9, γ 89.6
Y 0.570 0.215 0.697
Y 0.094 0.913 0.903
Y 0.099 0.233 0.187
Y 0.576 0.924 0.389
Mn 0.965 0.870 0.634
Mn 0.566 0.238 0.967
Mn 0.837 0.869 0.146
Mn 0.113 0.238 0.475
C 0.407 0.594 0.789
C 0.058 0.574 0.550
C 0.188 0.580 0.301
C 0.598 0.578 0.053
N 0.065 0.408 0.593
N 0.050 0.740 0.508
N 0.588 0.409 0.073
N 0.608 0.747 0.033
O 0.520 0.425 0.807
O 0.604 0.087 0.540
O 0.587 0.073 0.867
O 0.484 0.708 0.701
O 0.074 0.039 0.726
O 0.214 0.645 0.858
O 0.051 0.515 0.229
O 0.073 0.094 0.037
O 0.084 0.104 0.360
O 0.142 0.759 0.289
O 0.602 0.053 0.217
O 0.366 0.486 0.379
Y has 7 N/O at 2.12–2.61 Å; Mn has 4 or 5 N/O at 2.01–2.27 Å; C has 2 or 3 N/O at 1.22–1.32 Å.
Volume 12.27 Å³/atom. Energy +3.2 meV/atom.
By those neighbours, the Y polyhedra share corners and edges with one another and form sheets; the Mn polyhedra share corners with one another and form chains; no two C share an anion. All the bonds between cations and anions together form a three-dimensional network.

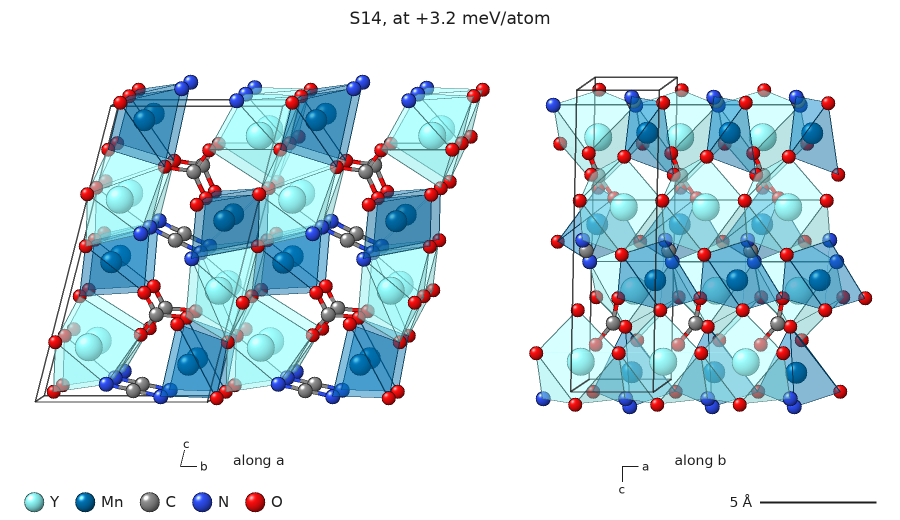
S14, at +3.2 meV/atom, seen along a (left) and along b (right), with its conventional cell outlined. Polyhedra are drawn round Y and Mn.

S15, with 28 atoms in the cell that was calculated:
P1; a 3.485, b 7.433, c 13.485, α 104.1, β 90.0, γ 91.9
Y 0.571 0.203 0.305
Y 0.050 0.895 0.107
Y 0.063 0.213 0.817
Y 0.555 0.893 0.622
Mn 0.080 0.872 0.384
Mn 0.591 0.232 0.036
Mn 0.227 0.847 0.865
Mn 0.049 0.221 0.532
C 0.553 0.601 0.218
C 0.072 0.555 0.455
C 0.967 0.555 0.699
C 0.628 0.570 0.937
N 0.085 0.390 0.411
N 0.060 0.720 0.500
N 0.588 0.403 0.927
N 0.670 0.739 0.948
O 0.590 0.425 0.195
O 0.552 0.067 0.460
O 0.565 0.068 0.137
O 0.554 0.690 0.312
O 0.058 0.020 0.277
O 0.520 0.687 0.146
O 0.115 0.490 0.769
O 0.084 0.093 0.970
O 0.063 0.082 0.646
O 0.018 0.735 0.709
O 0.548 0.025 0.792
O 0.776 0.460 0.624
Y has 6 or 7 N/O at 2.14–2.60 Å (uncounted ones from 2.63); Mn has 5 N/O at 2.01–2.45 Å (uncounted ones from 2.45); C has 2 or 3 N/O at 1.22–1.32 Å.
Volume 12.10 Å³/atom. Energy +3.3 meV/atom.
By those neighbours, the Y polyhedra share edges and faces with one another and form chains; the Mn polyhedra share corners with one another and form chains; no two C share an anion. All the bonds between cations and anions together form a three-dimensional network.

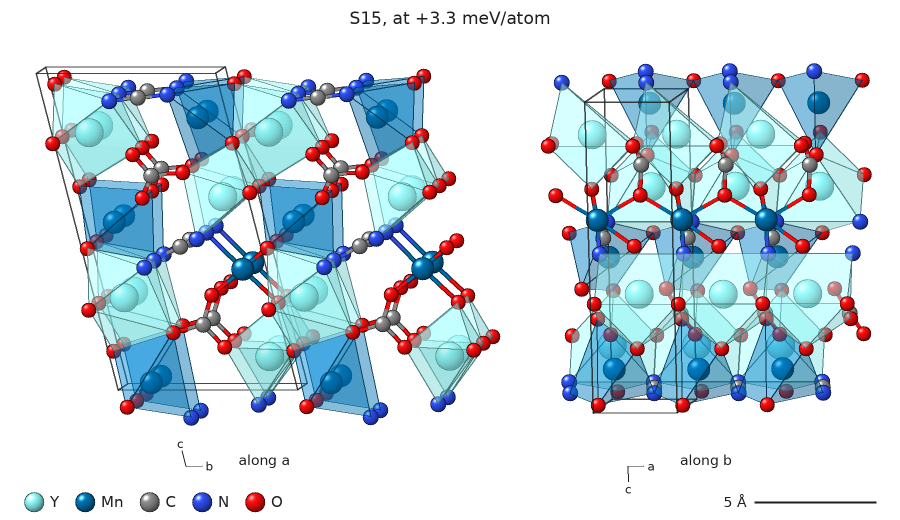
S15, at +3.3 meV/atom, seen along a (left) and along b (right), with its conventional cell outlined. Polyhedra are drawn round Y and Mn where four to nine neighbours enclose it.

S16, with 28 atoms in the cell that was calculated:
P2/m; a 7.495, b 3.434, c 13.750, α 90.0, β 105.6, γ 90.0
Y 2m 0.139 0.000 0.846
Y 2n 0.816 0.500 0.650
Mn 2n 0.817 0.500 0.928
Mn 2m 0.162 0.000 0.583
C 2m 0.536 0.000 0.769
C 1e 0.500 0.500 0.000
C 1g 0.500 0.000 0.500
N 2n 0.336 0.500 0.952
N 2m 0.332 0.000 0.485
O 2m 0.358 0.000 0.742
O 1a 0.000 0.000 0.000
O 2m 0.002 0.000 0.678
O 2m 0.625 0.000 0.862
O 2n 0.954 0.500 0.819
O 2m 0.623 0.000 0.700
O 1f 0.000 0.500 0.500
Y has 7 N/O at 2.18–2.61 Å; Mn has 5 or 6 N/O at 2.00–2.29 Å; C has 2 or 3 N/O at 1.22–1.29 Å.
Volume 12.17 Å³/atom. Energy +3.4 meV/atom.
By those neighbours, the Y polyhedra share corners, edges and faces with one another and form chains; the Mn polyhedra share corners and edges with one another and form chains; no two C share an anion. All the bonds between cations and anions together form a three-dimensional network.

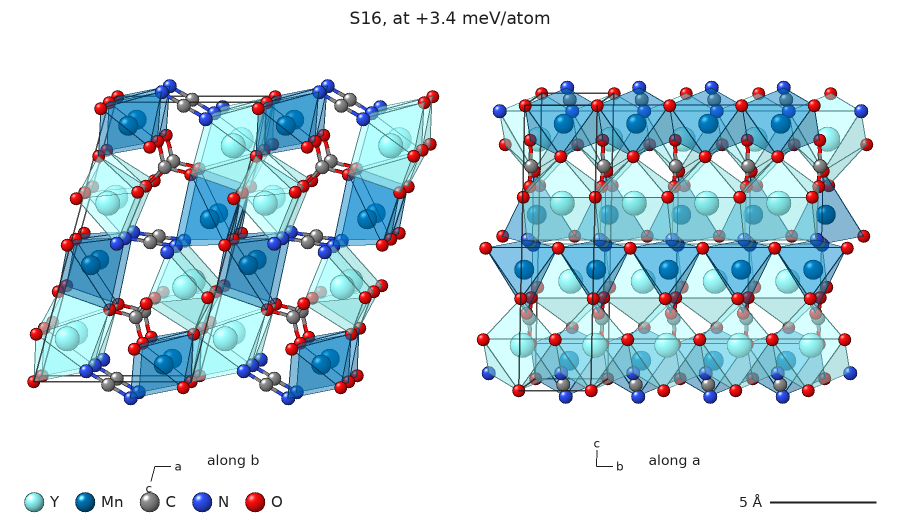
S16, at +3.4 meV/atom, seen along b (left) and along a (right), with its conventional cell outlined. Polyhedra are drawn round Y and Mn.

S17, with 28 atoms in the cell that was calculated:
P1; a 3.571, b 6.920, c 14.569, α 77.7, β 88.3, γ 75.5
Y 0.092 0.965 0.585
Y 0.212 0.708 0.926
Y 0.551 0.988 0.065
Y 0.727 0.765 0.410
Mn 0.864 0.277 0.886
Mn 0.399 0.421 0.548
Mn 0.283 0.267 0.386
Mn 0.825 0.409 0.085
C 0.434 0.198 0.732
C 0.846 0.720 0.752
C 0.044 0.072 0.242
C 0.462 0.601 0.245
N 0.471 0.161 0.652
N 0.399 0.233 0.810
N 0.987 0.100 0.157
N 0.102 0.041 0.326
O 0.738 0.710 0.672
O 0.763 0.607 0.831
O 0.048 0.844 0.762
O 0.056 0.003 0.974
O 0.238 0.721 0.503
O 0.398 0.357 0.997
O 0.617 0.748 0.215
O 0.436 0.467 0.199
O 0.337 0.579 0.332
O 0.577 0.031 0.487
O 0.709 0.698 0.013
O 0.913 0.400 0.477
Y has 7 or 8 N/O at 2.18–2.67 Å (uncounted ones from 2.69); Mn has 4 or 5 N/O at 1.98–2.37 Å; C has 2 or 3 N/O at 1.21–1.32 Å.
Volume 12.16 Å³/atom. Energy +3.5 meV/atom.
By those neighbours, the Y polyhedra share corners, edges and faces with one another and form sheets; the Mn polyhedra share corners with one another and form chains; no two C share an anion. All the bonds between cations and anions together form a three-dimensional network.

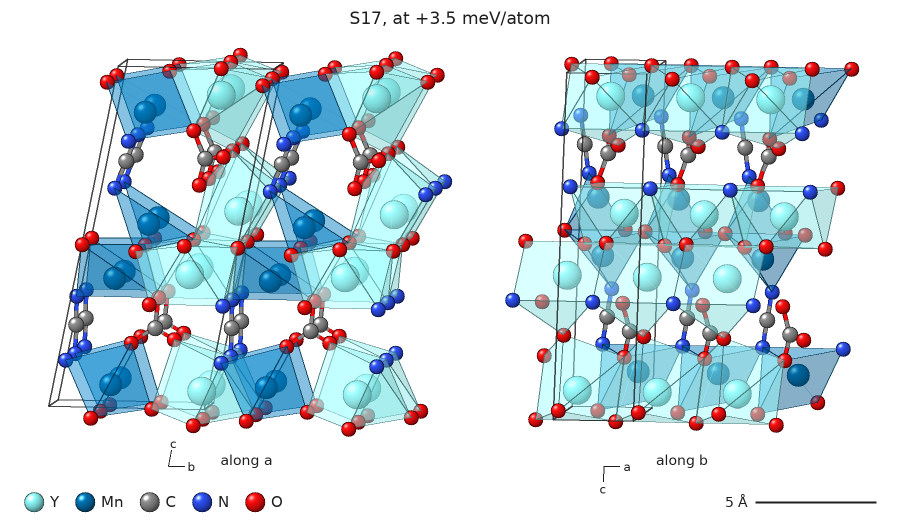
S17, at +3.5 meV/atom, seen along a (left) and along b (right), with its conventional cell outlined. Polyhedra are drawn round Y and Mn.

S18, with 56 atoms in the cell that was calculated:
P1; a 3.535, b 13.381, c 15.087, α 105.4, β 90.5, γ 90.9
Y 0.557 0.685 0.894
Y 0.040 0.888 0.545
Y 0.041 0.181 0.872
Y 0.549 0.385 0.534
Y 0.547 0.682 0.391
Y 0.045 0.891 0.047
Y 0.052 0.179 0.381
Y 0.552 0.381 0.029
Mn 0.087 0.612 0.555
Mn 0.604 0.945 0.877
Mn 0.540 0.116 0.548
Mn 0.045 0.463 0.872
Mn 0.106 0.615 0.059
Mn 0.588 0.947 0.376
Mn 0.516 0.118 0.046
Mn 0.010 0.453 0.368
C 0.720 0.770 0.701
C 0.057 0.536 0.713
C 0.543 0.303 0.732
C 0.526 0.026 0.713
C 0.716 0.771 0.202
C 0.050 0.531 0.211
C 0.390 0.295 0.223
C 0.546 0.034 0.214
N 0.052 0.583 0.795
N 0.062 0.490 0.631
N 0.514 0.043 0.796
N 0.536 0.010 0.629
N 0.037 0.577 0.293
N 0.063 0.486 0.128
N 0.552 0.056 0.298
N 0.542 0.013 0.130
O 0.635 0.788 0.787
O 0.548 0.535 0.962
O 0.544 0.857 0.963
O 0.614 0.684 0.645
O 0.059 0.717 0.982
O 0.914 0.838 0.675
O 0.545 0.231 0.774
O 0.036 0.034 0.967
O 0.049 0.352 0.940
O 0.541 0.277 0.643
O 0.547 0.209 0.960
O 0.544 0.398 0.776
O 0.617 0.789 0.287
O 0.549 0.533 0.462
O 0.539 0.856 0.460
O 0.623 0.684 0.145
O 0.051 0.715 0.479
O 0.910 0.840 0.177
O 0.198 0.228 0.251
O 0.042 0.035 0.465
O 0.044 0.352 0.446
O 0.481 0.276 0.137
O 0.550 0.212 0.466
O 0.488 0.383 0.279
Y has 6 or 7 N/O at 2.14–2.63 Å (uncounted ones from 2.58); Mn has 4 to 6 N/O at 1.98–2.42 Å (uncounted ones from 2.49); C has 2 or 3 N/O at 1.22–1.29 Å.
Volume 12.29 Å³/atom. Energy +3.6 meV/atom.
By those neighbours, the Y polyhedra share corners, edges and faces with one another and form chains; the Mn polyhedra share corners and edges with one another and form chains; no two C share an anion. All the bonds between cations and anions together form a three-dimensional network.

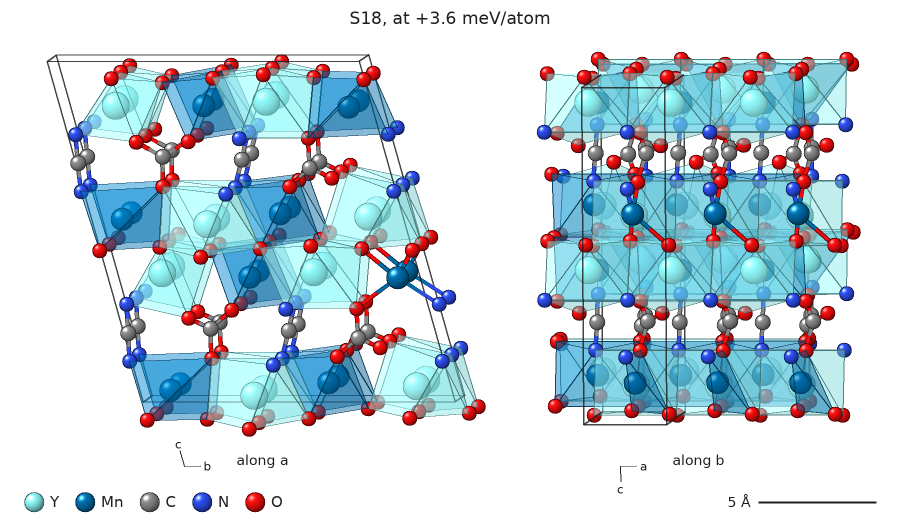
S18, at +3.6 meV/atom, seen along a (left) and along b (right), with its conventional cell outlined. Polyhedra are drawn round Y and Mn where four to nine neighbours enclose it.

S19, with 56 atoms in the cell that was calculated:
P1; a 3.560, b 13.413, c 14.880, α 104.6, β 95.0, γ 90.2
Y 0.407 0.744 0.901
Y 0.115 0.674 0.543
Y 0.572 0.465 0.400
Y 0.416 0.416 0.066
Y 0.864 0.227 0.889
Y 0.624 0.180 0.549
Y 0.081 0.969 0.411
Y 0.932 0.926 0.075
Mn 0.611 0.460 0.864
Mn 0.105 0.409 0.570
Mn 0.008 0.235 0.372
Mn 0.440 0.128 0.028
Mn 0.187 0.970 0.867
Mn 0.634 0.896 0.565
Mn 0.477 0.729 0.364
Mn 0.946 0.622 0.019
C 0.675 0.820 0.724
C 0.902 0.573 0.733
C 0.936 0.612 0.208
C 0.121 0.381 0.229
C 0.226 0.304 0.723
C 0.419 0.071 0.721
C 0.460 0.119 0.218
C 0.634 0.888 0.238
N 0.687 0.865 0.807
N 0.660 0.775 0.641
N 0.955 0.668 0.286
N 0.918 0.554 0.129
N 0.298 0.317 0.806
N 0.157 0.288 0.638
N 0.483 0.174 0.296
N 0.437 0.061 0.138
O 0.766 0.488 0.742
O 0.413 0.589 0.945
O 0.393 0.911 0.978
O 0.929 0.762 0.992
O 0.891 0.657 0.799
O 0.056 0.574 0.659
O 0.967 0.336 0.150
O 0.618 0.333 0.481
O 0.586 0.639 0.453
O 0.107 0.503 0.483
O 0.025 0.365 0.307
O 0.390 0.448 0.238
O 0.289 0.986 0.669
O 0.909 0.084 0.956
O 0.883 0.405 0.967
O 0.401 0.255 0.983
O 0.341 0.098 0.808
O 0.635 0.132 0.694
O 0.482 0.845 0.159
O 0.124 0.826 0.479
O 0.093 0.141 0.459
O 0.616 0.008 0.497
O 0.535 0.869 0.316
O 0.903 0.955 0.249
Y has 7 or 8 N/O at 2.14–2.71 Å; Mn has 4 or 5 N/O at 2.00–2.37 Å (uncounted ones from 2.43); C has 2 or 3 N/O at 1.21–1.32 Å.
Volume 12.23 Å³/atom. Energy +3.8 meV/atom.
By those neighbours, the Y polyhedra share corners, edges and faces with one another and form sheets; the Mn polyhedra share corners with one another and form chains; no two C share an anion. All the bonds between cations and anions together form a three-dimensional network.

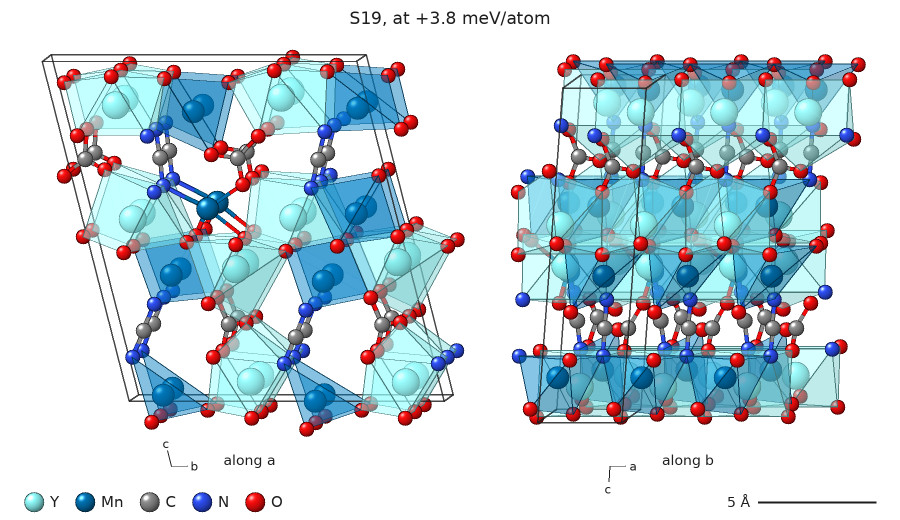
S19, at +3.8 meV/atom, seen along a (left) and along b (right), with its conventional cell outlined. Polyhedra are drawn round Y and Mn where four to nine neighbours enclose it.

S20, with 28 atoms in the cell that was calculated:
P1; a 6.880, b 7.253, c 7.519, α 90.4, β 103.3, γ 106.3
Y 0.247 0.123 0.861
Y 0.668 0.976 0.155
Y 0.258 0.629 0.852
Y 0.658 0.471 0.157
Mn 0.086 0.822 0.155
Mn 0.826 0.267 0.856
Mn 0.144 0.354 0.208
Mn 0.751 0.685 0.785
C 0.958 0.301 0.510
C 0.419 0.759 0.462
C 0.952 0.796 0.505
C 0.479 0.302 0.534
N 0.885 0.286 0.344
N 0.017 0.811 0.673
N 0.883 0.779 0.339
N 0.034 0.316 0.676
O 0.254 0.660 0.345
O 0.449 0.712 0.630
O 0.552 0.900 0.419
O 0.976 0.074 0.031
O 0.317 0.889 0.024
O 0.595 0.207 0.986
O 0.448 0.343 0.364
O 0.346 0.167 0.585
O 0.648 0.402 0.647
O 0.949 0.548 0.996
O 0.318 0.399 0.018
O 0.610 0.710 0.987
Y has 7 N/O at 2.16–2.56 Å; Mn has 5 N/O at 2.00–2.29 Å; C has 2 or 3 N/O at 1.22–1.30 Å.
Volume 12.48 Å³/atom. Energy +3.9 meV/atom.
By those neighbours, the Y polyhedra share corners and edges with one another and form sheets; the Mn polyhedra share corners and edges with one another and form chains; no two C share an anion. All the bonds between cations and anions together form a three-dimensional network.

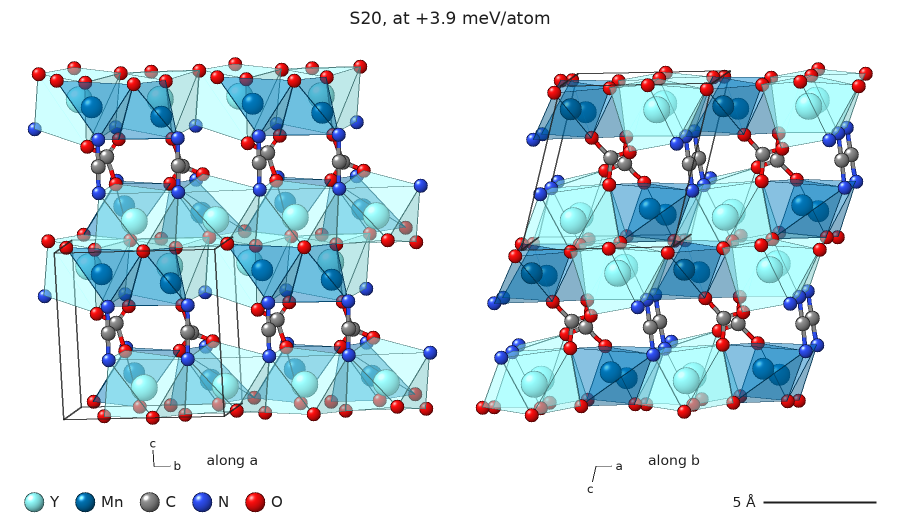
S20, at +3.9 meV/atom, seen along a (left) and along b (right), with its conventional cell outlined. Polyhedra are drawn round Y and Mn.

S21, with 28 atoms in the cell that was calculated:
P1; a 3.480, b 8.869, c 11.250, α 84.0, β 82.9, γ 81.1
Y 0.863 0.592 0.163
Y 0.730 0.452 0.637
Y 0.337 0.103 0.698
Y 0.211 0.943 0.152
Mn 0.752 0.174 0.940
Mn 0.555 0.828 0.905
Mn 0.207 0.691 0.423
Mn 0.363 0.363 0.403
C 0.658 0.511 0.930
C 0.522 0.264 0.179
C 0.970 0.057 0.438
C 0.111 0.757 0.693
N 0.411 0.393 0.212
N 0.634 0.137 0.145
N 0.067 0.850 0.770
N 0.158 0.663 0.618
O 0.453 0.609 0.002
O 0.776 0.535 0.425
O 0.286 0.706 0.240
O 0.875 0.398 0.978
O 0.794 0.835 0.071
O 0.644 0.541 0.819
O 0.901 0.031 0.553
O 0.302 0.048 0.927
O 0.299 0.326 0.583
O 0.083 0.943 0.373
O 0.770 0.224 0.757
O 0.932 0.194 0.388
Y has 7 N/O at 2.16–2.60 Å; Mn has 5 or 6 N/O at 2.01–2.39 Å; C has 2 or 3 N/O at 1.22–1.32 Å.
Volume 12.11 Å³/atom. Energy +4.1 meV/atom.

S22, with 42 atoms in the cell that was calculated:
P1; a 7.525, b 8.352, c 8.630, α 74.8, β 83.9, γ 73.0
Y 0.763 0.380 0.276
Y 0.061 0.849 0.910
Y 0.748 0.000 0.602
Y 0.687 0.862 0.220
Y 0.107 0.190 0.569
Y 0.746 0.228 0.925
Mn 0.095 0.543 0.250
Mn 0.127 0.329 0.899
Mn 0.036 0.641 0.570
Mn 0.077 0.030 0.226
Mn 0.760 0.635 0.903
Mn 0.699 0.561 0.571
C 0.360 0.681 0.340
C 0.413 0.167 0.279
C 0.415 0.358 0.624
C 0.401 0.869 0.659
C 0.420 0.015 0.924
C 0.413 0.480 0.007
N 0.530 0.638 0.340
N 0.189 0.727 0.338
N 0.584 0.321 0.599
N 0.245 0.393 0.650
N 0.589 0.988 0.929
N 0.250 0.043 0.920
O 0.268 0.597 0.031
O 0.901 0.978 0.090
O 0.933 0.444 0.436
O 0.932 0.120 0.420
O 0.586 0.166 0.263
O 0.289 0.289 0.323
O 0.371 0.037 0.256
O 0.785 0.795 0.461
O 0.914 0.094 0.751
O 0.927 0.761 0.753
O 0.528 0.735 0.723
O 0.436 0.015 0.595
O 0.233 0.866 0.659
O 0.860 0.440 0.775
O 0.859 0.642 0.116
O 0.948 0.286 0.088
O 0.403 0.355 0.954
O 0.576 0.482 0.039
Y has 6 or 7 N/O at 2.15–2.60 Å; Mn has 4 to 6 N/O at 2.02–2.39 Å; C has 2 or 3 N/O at 1.22–1.30 Å.
Volume 11.91 Å³/atom. Energy +4.1 meV/atom.

S23, with 56 atoms in the cell that was calculated:
P1; a 7.248, b 7.490, c 13.649, α 75.8, β 74.7, γ 90.0
Y 0.633 0.788 0.303
Y 0.498 0.088 0.096
Y 0.140 0.769 0.812
Y 0.481 0.084 0.614
Y 0.135 0.789 0.305
Y 0.999 0.089 0.097
Y 0.649 0.767 0.809
Y 0.983 0.085 0.608
Mn 0.793 0.140 0.361
Mn 0.766 0.770 0.031
Mn 0.435 0.110 0.862
Mn 0.295 0.764 0.527
Mn 0.301 0.132 0.366
Mn 0.267 0.759 0.036
Mn 0.987 0.141 0.852
Mn 0.790 0.782 0.518
C 0.591 0.412 0.208
C 0.307 0.429 0.451
C 0.255 0.420 0.706
C 0.327 0.425 0.950
C 0.092 0.407 0.213
C 0.800 0.430 0.455
C 0.755 0.379 0.704
C 0.825 0.428 0.949
N 0.332 0.595 0.408
N 0.282 0.263 0.493
N 0.336 0.592 0.927
N 0.316 0.255 0.973
N 0.829 0.598 0.417
N 0.772 0.263 0.491
N 0.831 0.596 0.927
N 0.820 0.258 0.969
O 0.656 0.580 0.191
O 0.570 0.919 0.457
O 0.729 0.931 0.132
O 0.588 0.297 0.296
O 0.401 0.962 0.273
O 0.526 0.361 0.141
O 0.148 0.487 0.776
O 0.062 0.915 0.960
O 0.220 0.904 0.639
O 0.243 0.238 0.725
O 0.408 0.925 0.782
O 0.370 0.514 0.622
O 0.155 0.576 0.196
O 0.074 0.914 0.459
O 0.226 0.929 0.134
O 0.089 0.292 0.301
O 0.898 0.960 0.276
O 0.027 0.358 0.145
O 0.636 0.238 0.719
O 0.549 0.906 0.965
O 0.727 0.901 0.636
O 0.925 0.377 0.647
O 0.906 0.957 0.782
O 0.699 0.510 0.747
Y has 7 or 8 N/O at 2.13–2.66 Å; Mn has 4 or 5 N/O at 1.97–2.28 Å; C has 2 or 3 N/O at 1.22–1.32 Å.
Volume 12.34 Å³/atom. Energy +4.2 meV/atom.

S24, with 56 atoms in the cell that was calculated:
P1; a 3.518, b 6.918, c 28.663, α 87.6, β 89.6, γ 75.3
Y 0.300 0.004 0.839
Y 0.307 0.868 0.009
Y 0.595 0.205 0.581
Y 0.934 0.755 0.749
Y 0.105 0.994 0.338
Y 0.255 0.885 0.508
Y 0.644 0.187 0.082
Y 0.738 0.740 0.249
Mn 0.653 0.294 0.765
Mn 0.651 0.503 0.844
Mn 0.946 0.456 0.499
Mn 0.039 0.658 0.598
Mn 0.440 0.284 0.266
Mn 0.525 0.499 0.347
Mn 0.057 0.438 0.999
Mn 0.746 0.640 0.098
C 0.879 0.732 0.920
C 0.857 0.200 0.921
C 0.620 0.496 0.671
C 0.159 0.969 0.669
C 0.778 0.741 0.420
C 0.355 0.212 0.420
C 0.315 0.481 0.171
C 0.306 0.951 0.169
N 0.885 0.726 0.962
N 0.872 0.740 0.877
N 0.588 0.516 0.713
N 0.640 0.488 0.628
N 0.823 0.744 0.462
N 0.732 0.740 0.378
N 0.322 0.503 0.213
N 0.310 0.470 0.129
O 0.130 0.356 0.803
O 0.691 0.333 0.949
O 0.791 0.021 0.792
O 0.728 0.211 0.878
O 0.442 0.720 0.795
O 0.158 0.057 0.932
O 0.383 0.543 0.538
O 0.289 0.985 0.710
O 0.095 0.192 0.536
O 0.173 0.095 0.635
O 0.748 0.891 0.556
O 0.992 0.826 0.663
O 0.918 0.335 0.302
O 0.381 0.356 0.444
O 0.602 0.006 0.292
O 0.482 0.209 0.376
O 0.259 0.701 0.297
O 0.195 0.073 0.433
O 0.522 0.527 0.039
O 0.155 0.965 0.210
O 0.160 0.175 0.037
O 0.168 0.077 0.135
O 0.804 0.874 0.057
O 0.617 0.809 0.163
Y has 6 to 8 N/O at 2.16–2.67 Å (uncounted ones from 2.64); Mn has 4 or 5 N/O at 1.96–2.30 Å; C has 2 or 3 N/O at 1.22–1.32 Å.
Volume 12.04 Å³/atom. Energy +4.3 meV/atom.

The lowest state's formation energy from the elements is -2.071 eV per atom. It lies at +114.6 meV/atom against the lowest mixture of the competing phases that were tried. At 0 K in this potential, YMnCNO3 is unstable against decomposition into MnO, Y2O3, Y2CO5, C and N2. In this potential, at 100, 200, 300, 450, 600 and 750 K YMnCNO3 is unstable, and would split into C, MnO, Y2CO5, Y2O3 and N2 gas; at 900 K it is unstable, and would split into C, MnO, Y2O3, CO2 gas and N2 gas.
